# The electronic properties of each polymorph of Ce3Tl2Zn2O9

The nominal charges in Ce3Tl2Zn2O9 are Ce +4, Tl +1, Zn +2 and O -2. A search with a learned interatomic potential found its low states, of which a few were chosen to stand for the rest. The states were relaxed in DFT (VASP 6.6.1, r²SCAN+rVV10, PAW, a cutoff of 600 eV, no spin-orbit coupling and no U), keeping their symmetry. They were picked by the potential's energies, as the lowest states of the close polymorphs and of some unlike ones, with samples of the orderings, so some low states are left out. The relaxations used a coarser k-mesh than the final energies and bands. A structure is given by its space group, its conventional cell in Å and degrees, and one atom of each site, with its Wyckoff position and fractional coordinates. Wave vectors and meshes refer to the primitive cell that was calculated, which isn't always the one printed. An atom's neighbours are those within 1.2 times the distance of its nearest, with each distance scaled by the two atoms' covalent radii, and any within the sum of those radii.

The states, with their space group (at a looser tolerance than in the listed structures), their energy in meV per atom above the lowest in DFT and in the learned potential, their volume in Å³/atom, and their r²SCAN+rVV10 gap in eV:
S1 (an ordered state), P1: 0.0, 0.0, 15.15, 0.95 (1.93 in the hybrid)
F1-1 (one ordering of polymorph S1), P-1: +1.0, +2.2, 14.88, 0.75 (1.70 in the hybrid)
S33 (an ordered state), P1: +7.7, +9.6, 14.83, 0.63 (1.80 in the hybrid)
S22 (an ordered state), P1: +7.8, +8.8, 15.28, 0.97 (1.93 in the hybrid)
S40 (an ordered state), P1: +8.0, +10.1, 14.83, 0.63 (1.96 in the hybrid)
S27 (an ordered state), P1: +8.3, +9.0, 15.16, 0.99 (1.99 in the hybrid)
S44 (an ordered state), P1: +10.1, +10.7, 15.19, 0.95 (1.93 in the hybrid)
S45 (an ordered state), P1: +10.2, +10.7, 15.19, 1.00 (1.98 in the hybrid)
S84 (an ordered state), P1: +11.5, +14.2, 14.81, 0.66 (1.82 in the hybrid)
S147 (an ordered state), P1: +13.6, +17.4, 14.89, 0.64 (1.99 in the hybrid)
F1-SQS (a special quasirandom structure of polymorph S1), P1: +47.8, +46.0, 15.60, 1.13 (2.14 in the hybrid)
The hybrid's share of exact exchange is 1/ε∞. For S22, S147, F1-SQS, F1-1, S33, S40, S27, S84, S44 and S45 it was taken from another low structure's ε∞. Any other ordering takes its framework's.

The polymorphs in DFT, with the static energy of the lowest state calculated for each, in meV per atom above the lowest of all and then against the competing mixture:
S1: 0.0, +94.0
S33: +7.7, +101.7
S22: +7.8, +101.8
S40: +8.0, +102.0
S27: +8.3, +102.2
S44: +10.1, +104.1
S45: +10.2, +104.2
S84: +11.5, +105.5
S147: +13.6, +107.6
In static DFT Ce3Tl2Zn2O9 lies 94.0 meV/atom above CeO2, Tl2O and ZnO, which are DFT's lowest mixture of the solids that the potential put in a mixture at any temperature. With the potential's free energies shifted by DFT, the lowest polymorph with DFT and its free energy above the products in meV per atom are S1 at +92.2 at 100 K, S1 at +90.2 at 300 K, S1 at +88.3 at 450 K, S1 at +86.2 at 600 K and S1 at +81.8 at 900 K. On that basis, at 100, 300, 450, 600 and 900 K Ce3Tl2Zn2O9 is unstable, and would split into CeO2, Tl2O and ZnO.

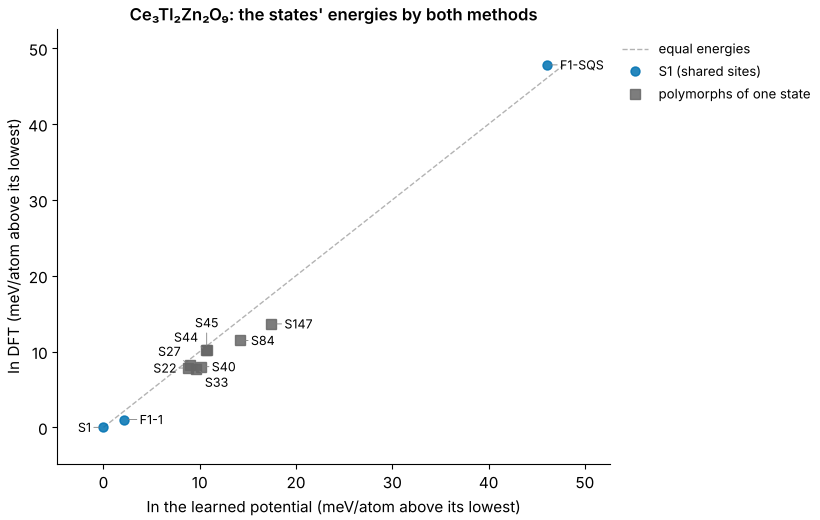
The static energies of the 11 states relaxed in r²SCAN+rVV10 against the learned potential's, by polymorph. Both put S1 lowest. After a common shift the two differ by 1.4 meV/atom, as a root mean square.

## Each polymorph's properties

The polymorphs' properties are for static structures, with no thermal expansion and no shift of the gap by vibrations.

Polymorph S1 at 450 K, from its state F1-1 alone, its lowest in free energy:
volume: 14.88 Å³/atom
r²SCAN+rVV10 gap: 0.752 eV
r²SCAN+rVV10 direct gap: 0.804 eV
gap in the hybrid: 1.701 eV
mean inverse hole mass: 0.68 per electron mass
mean inverse electron mass: 0.11 per electron mass

Polymorph S1 at 600 K, from its state F1-1 alone, its lowest in free energy:
volume: 14.88 Å³/atom
r²SCAN+rVV10 gap: 0.752 eV
r²SCAN+rVV10 direct gap: 0.804 eV
gap in the hybrid: 1.701 eV
mean inverse hole mass: 0.68 per electron mass
mean inverse electron mass: 0.11 per electron mass

Polymorph S1 at 750 K, from its state F1-1 alone, its lowest in free energy:
volume: 14.88 Å³/atom
r²SCAN+rVV10 gap: 0.752 eV
r²SCAN+rVV10 direct gap: 0.804 eV
gap in the hybrid: 1.701 eV
mean inverse hole mass: 0.68 per electron mass
mean inverse electron mass: 0.11 per electron mass

Polymorph S1 at 900 K, from its state F1-1 alone, its lowest in free energy:
volume: 14.88 Å³/atom
r²SCAN+rVV10 gap: 0.752 eV
r²SCAN+rVV10 direct gap: 0.804 eV
gap in the hybrid: 1.701 eV
mean inverse hole mass: 0.68 per electron mass
mean inverse electron mass: 0.11 per electron mass

Polymorph S1 at 1050 K, from its state F1-1 alone, its lowest in free energy:
volume: 14.88 Å³/atom
r²SCAN+rVV10 gap: 0.752 eV
r²SCAN+rVV10 direct gap: 0.804 eV
gap in the hybrid: 1.701 eV
mean inverse hole mass: 0.68 per electron mass
mean inverse electron mass: 0.11 per electron mass

Polymorph S1 at 1200 K, from its state F1-1 alone, its lowest in free energy:
volume: 14.88 Å³/atom
r²SCAN+rVV10 gap: 0.752 eV
r²SCAN+rVV10 direct gap: 0.804 eV
gap in the hybrid: 1.701 eV
mean inverse hole mass: 0.68 per electron mass
mean inverse electron mass: 0.11 per electron mass

Polymorph S1 at 1500 K, from its state F1-1 alone, its lowest in free energy:
volume: 14.88 Å³/atom
r²SCAN+rVV10 gap: 0.752 eV
r²SCAN+rVV10 direct gap: 0.804 eV
gap in the hybrid: 1.701 eV
mean inverse hole mass: 0.68 per electron mass
mean inverse electron mass: 0.11 per electron mass

Polymorph S1 at 1800 K, from its state F1-1 alone, its lowest in free energy:
volume: 14.88 Å³/atom
r²SCAN+rVV10 gap: 0.752 eV
r²SCAN+rVV10 direct gap: 0.804 eV
gap in the hybrid: 1.701 eV
mean inverse hole mass: 0.68 per electron mass
mean inverse electron mass: 0.11 per electron mass

Polymorph S33, which is taken as one ordered structure:
volume: 14.83 Å³/atom
r²SCAN+rVV10 gap: 0.627 eV
r²SCAN+rVV10 direct gap: 0.627 eV
gap in the hybrid: 1.804 eV
mean inverse hole mass: 0.86 per electron mass
mean inverse electron mass: 0.08 per electron mass

Polymorph S22, which is taken as one ordered structure:
volume: 15.28 Å³/atom
r²SCAN+rVV10 gap: 0.968 eV
r²SCAN+rVV10 direct gap: 0.989 eV
gap in the hybrid: 1.935 eV
mean inverse hole mass: 0.40 per electron mass
mean inverse electron mass: 0.06 per electron mass

Polymorph S40, which is taken as one ordered structure:
volume: 14.83 Å³/atom
r²SCAN+rVV10 gap: 0.627 eV
r²SCAN+rVV10 direct gap: 0.627 eV
gap in the hybrid: 1.960 eV
mean inverse hole mass: 0.85 per electron mass
mean inverse electron mass: 0.08 per electron mass

Polymorph S27, which is taken as one ordered structure:
volume: 15.16 Å³/atom
r²SCAN+rVV10 gap: 0.995 eV
r²SCAN+rVV10 direct gap: 1.015 eV
gap in the hybrid: 1.989 eV
mean inverse hole mass: 0.27 per electron mass
mean inverse electron mass: 0.07 per electron mass

Polymorph S44, which is taken as one ordered structure:
volume: 15.19 Å³/atom
r²SCAN+rVV10 gap: 0.955 eV
r²SCAN+rVV10 direct gap: 0.965 eV
gap in the hybrid: 1.932 eV
mean inverse hole mass: 0.26 per electron mass
mean inverse electron mass: 0.07 per electron mass

Polymorph S45, which is taken as one ordered structure:
volume: 15.19 Å³/atom
r²SCAN+rVV10 gap: 0.998 eV
r²SCAN+rVV10 direct gap: 1.034 eV
gap in the hybrid: 1.976 eV
mean inverse hole mass: 0.43 per electron mass
mean inverse electron mass: 0.08 per electron mass

Polymorph S84, which is taken as one ordered structure:
volume: 14.81 Å³/atom
r²SCAN+rVV10 gap: 0.662 eV
r²SCAN+rVV10 direct gap: 0.662 eV
gap in the hybrid: 1.819 eV
mean inverse hole mass: 0.78 per electron mass
mean inverse electron mass: 0.10 per electron mass

Polymorph S147, which is taken as one ordered structure:
volume: 14.89 Å³/atom
r²SCAN+rVV10 gap: 0.639 eV
r²SCAN+rVV10 direct gap: 0.647 eV
gap in the hybrid: 1.995 eV
mean inverse hole mass: 0.83 per electron mass
mean inverse electron mass: 0.04 per electron mass

The mean density of states of polymorph S1 at 300 K, per eV and atom, every 0.2 eV from -8 eV, with each ordering's valence top or Fermi level at 0:
0.00 0.00 0.00 0.00 0.00 0.07 0.10 0.13 0.30 0.42 0.63 0.81 1.08 1.30 1.08 0.74 0.52 0.57 0.66 0.74 0.79 0.79 0.74 0.72 0.81 0.81 0.81 0.89 0.87 0.99 1.09 1.13 1.14 1.07 0.86 0.54 0.48 0.29 0.16 0.13 0.11 0.01 0.00 0.00 0.07 1.22 2.85 2.83 2.64 1.97 1.10 0.46 0.21 0.07 0.11 0.12 0.11 0.13 0.13 0.07 0.13 0.15 0.13 0.15

The mean density of states of polymorph S1 at 900 K, per eV and atom, every 0.2 eV from -8 eV, with each ordering's valence top or Fermi level at 0:
0.00 0.00 0.00 0.00 0.07 0.09 0.08 0.31 0.45 0.60 0.83 0.86 1.30 1.11 0.80 0.64 0.60 0.68 0.70 0.72 0.83 0.75 0.76 0.78 0.82 0.80 0.84 0.87 1.05 1.06 1.10 1.14 1.05 0.87 0.60 0.43 0.29 0.20 0.13 0.07 0.08 0.01 0.00 0.06 0.99 2.86 2.98 3.04 1.97 0.93 0.34 0.10 0.08 0.11 0.11 0.08 0.16 0.15 0.09 0.12 0.13 0.18 0.18

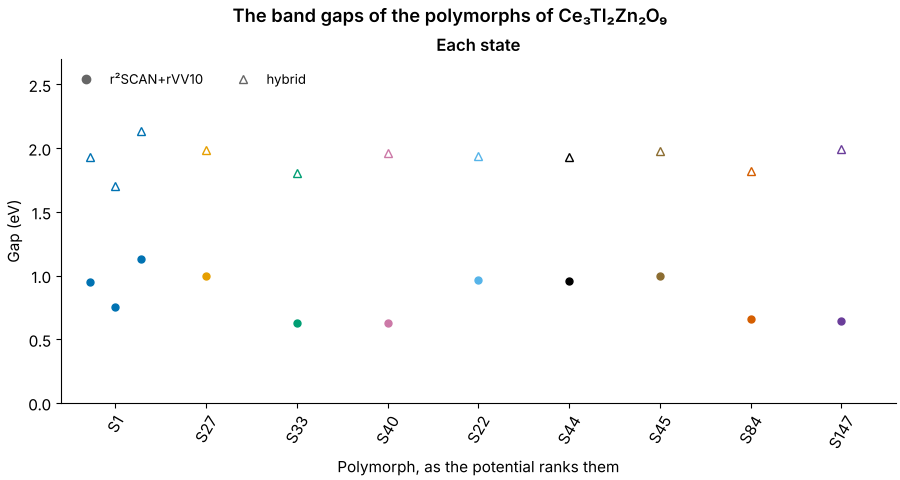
The gaps of each polymorph's states that have DFT, with the hybrid's as triangles; in r²SCAN+rVV10 S1 has 0.75 to 1.13 eV, counting the cell that began quasirandom.

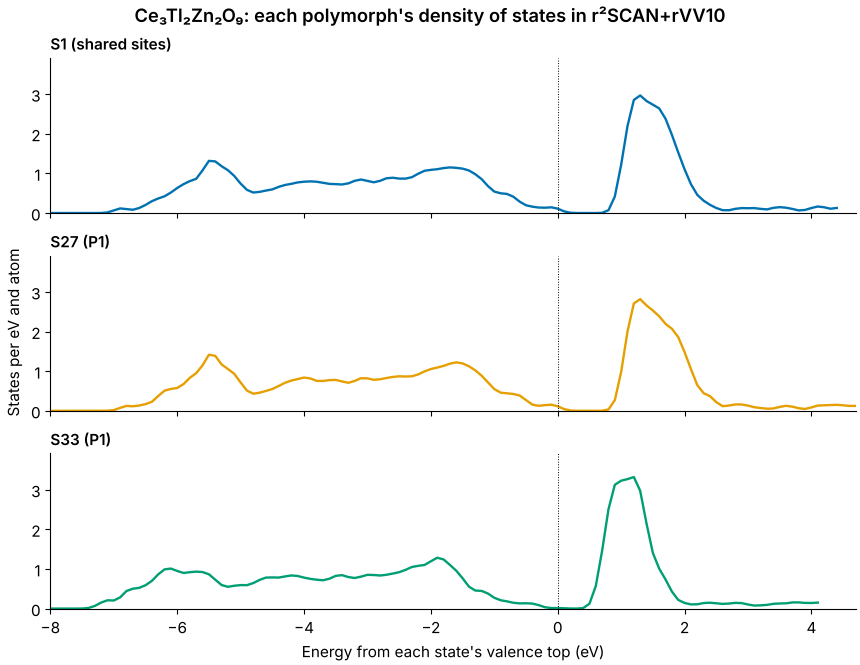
The density of states of S1, S27 and S33, the lowest 3 polymorphs in the potential at 300 K that have DFT. Each state's valence top is put at 0, and each is smeared by 0.1 eV.
